# Electron–phonon coupling and superconductivity: Na4Li4In5Cu5P6, polymorph S4

The nominal charges in Na4Li4In5Cu5P6 are Na +1, Li +1, In +1, Cu +1 and P -3.

## Electron–phonon coupling and superconductivity of Na4Li4In5Cu5P6 in polymorph S4

Structure: S3 (P1), 48 atoms

Phonons scatter a metal's electrons between states at the Fermi level, and the strength λ of that scattering sets their extra mass and whether they pair. It is λ = N Σ ⟨|∂H/∂q|²⟩/ω², summed over the modes of a supercell, where N is its density of states for one spin, q is a mode's mass-weighted amplitude, and the mean is over pairs of states at the Fermi level.

The modes are sorted by frequency into groups. A group's modes are displaced together, each by A/ω with a random sign, so that the mean square change ΔH of the Hamiltonian is A² times the group's sum, apart from cross terms that average out over patterns of signs. A is set so that no atom moves by more than 0.04 Å. VASP calculates each arrangement forward and reversed. Its Hamiltonian is rebuilt among the states at rest within 2 eV of the Fermi level, from its levels and the overlaps of the smooth orbitals, and ΔH is half the difference of the two.

Gaussians stand for the Fermi surface, and their width is their standard deviation. S is the weighted sum of |ΔH|² over pairs of different states, and P their weight. Pairs that lie too close in wave vector for the supercell to tell apart have the rest of the weight, n² − P, where n is the mesh's own density of states. They take D, the variance of the states' own shifts. So the mean square is [S + (n² − P) D]/n², or S/P where P exceeds n².

The modes are those of the learned potential PET-MAD. The same runs correct their stiffness: r is DFT's restoring work on a group, −Σ F·u over the atoms' forces and displacements, over the potential's, which is A² for each mode. A group's coupling is then λ = N × mean square/(A² r), and its frequency is the potential's times √r.

### The density of states

The electron density of the primitive cell of 48 atoms was converged on a mesh of 6×2×2, in r²SCAN+rVV10:

```
ENCUT = 500
EDIFF = 4.8e-06
NBANDS = 234
ISMEAR = 0
SIGMA = 0.15
METAGGA = R2SCAN
LUSE_VDW = True
BPARAM = 11.95
CPARAM = 0.0093
ISYM = -1
```

```
       N       E                     dE             d eps       ncg     rms          rms(c)
DAV:   1    -0.512302033857E+03   -0.51230E+03   -0.11204E+01  9405   0.462E+01    0.132E+01
DAV:   2    -0.511882411027E+03    0.41962E+00   -0.97773E+00  9705   0.438E+01    0.872E+00
DAV:   3    -0.511479336276E+03    0.40307E+00   -0.23865E+00  9825   0.226E+01    0.330E+00
DAV:   4    -0.511516537912E+03   -0.37202E-01   -0.76779E-01 11010   0.788E+00    0.334E+00
DAV:   5    -0.511537263390E+03   -0.20725E-01   -0.21677E-01 11400   0.366E+00    0.286E+00
DAV:   6    -0.511544476515E+03   -0.72131E-02   -0.68929E-02 10080   0.309E+00    0.111E+00
DAV:   7    -0.511544031597E+03    0.44492E-03   -0.43108E-02 10170   0.246E+00    0.729E-01
DAV:   8    -0.511542831596E+03    0.12000E-02   -0.12707E-02 10080   0.122E+00    0.295E-01
DAV:   9    -0.511543123394E+03   -0.29180E-03   -0.45956E-03 10335   0.371E-01    0.290E-01
DAV:  10    -0.511543070293E+03    0.53101E-04   -0.84248E-04  9150   0.303E-01    0.252E-01
DAV:  11    -0.511542882801E+03    0.18749E-03   -0.29203E-04  8820   0.143E-01    0.129E-01
DAV:  12    -0.511542779682E+03    0.10312E-03   -0.18152E-04  7545   0.176E-01    0.618E-02
DAV:  13    -0.511542782375E+03   -0.26926E-05   -0.70746E-05  8115   0.657E-02    0.574E-02
DAV:  14    -0.511542774290E+03    0.80845E-05   -0.14719E-05  5850   0.543E-02    0.471E-02
DAV:  15    -0.511542771201E+03    0.30893E-05   -0.48652E-06  4320   0.409E-02
   1 F= -.51154277E+03 E0= -.51150937E+03  d E =-.668103E-01
 E-fermi :   4.5365
```

With that density and the kinetic-energy density held, the levels were found again on a mesh of 12×4×4, where the electrons fill them to 4.5923 eV. That mesh gives:

| Gaussians' width (eV) | States per eV, spin and cell at the Fermi level |
| --- | --- |
| 0.05 | 0.6792 |
| 0.1 | 1.1773 |
| 0.15 | 1.7303 |
| 0.2 | 2.0998 |
| 0.3 | 2.4671 |

With Gaussians of 0.1 eV, from −1 to +1 eV about the Fermi level in steps of 0.05 eV, it is:

```
10.170 9.799 9.287 8.553 7.635 6.679 5.822 5.097 4.449 3.832 3.279 2.921 2.901 3.215 3.626 3.789 3.508 2.861 2.112 1.510 1.177 1.119 1.308 1.732 2.339 2.951 3.314 3.259 2.817 2.219 1.772 1.703 2.038 2.611 3.158 3.473 3.543 3.557 3.747 4.203 4.829
```

λ and the Sommerfeld coefficient take the density of states at 0.15 eV, 0.072 per eV and atom. The carriers' calculation, which interpolates the bands, has 0.065 at 300 K, a difference that isn't counted in the bars.

### The main supercell, of 96 atoms

Its vectors are 8.09, 14.94 and 15.10 Å long. The potential's phonons, in THz, are:

```
0.79 1.01 1.01 1.05 1.14 1.21 1.26 1.42 1.43 1.50 1.51 1.52 1.58 1.62 1.63 1.72
1.75 1.79 1.82 1.82 1.84 1.96 2.00 2.02 2.04 2.11 2.13 2.18 2.22 2.23 2.26 2.31
2.33 2.38 2.38 2.40 2.44 2.47 2.48 2.50 2.52 2.53 2.55 2.60 2.62 2.64 2.66 2.68
2.68 2.70 2.72 2.72 2.73 2.77 2.78 2.79 2.81 2.87 2.88 2.89 2.90 2.94 2.97 2.98
3.06 3.09 3.10 3.11 3.12 3.17 3.25 3.29 3.29 3.34 3.35 3.38 3.40 3.44 3.47 3.49
3.53 3.56 3.58 3.59 3.60 3.62 3.67 3.68 3.70 3.71 3.76 3.77 3.78 3.84 3.88 3.92
3.95 3.97 4.01 4.04 4.06 4.08 4.10 4.11 4.11 4.15 4.17 4.22 4.23 4.26 4.29 4.29
4.33 4.34 4.36 4.38 4.44 4.47 4.49 4.50 4.54 4.59 4.62 4.65 4.66 4.68 4.74 4.82
4.86 4.89 4.90 4.90 4.92 4.97 5.02 5.04 5.06 5.06 5.10 5.12 5.14 5.20 5.22 5.23
5.29 5.31 5.32 5.35 5.36 5.40 5.42 5.43 5.47 5.52 5.57 5.58 5.59 5.62 5.63 5.67
5.68 5.69 5.70 5.79 5.80 5.88 5.94 5.99 6.00 6.06 6.18 6.23 6.24 6.28 6.30 6.31
6.34 6.46 6.50 6.50 6.55 6.57 6.67 6.70 6.76 6.80 6.84 6.89 6.97 6.99 7.04 7.08
7.08 7.11 7.16 7.28 7.30 7.38 7.51 7.60 7.64 7.67 7.68 7.70 7.75 7.83 7.94 7.96
7.98 7.99 8.02 8.07 8.08 8.18 8.19 8.31 8.37 8.39 8.42 8.45 8.48 8.49 8.55 8.64
8.71 8.72 8.73 8.74 8.77 8.78 8.84 8.91 9.00 9.10 9.12 9.15 9.17 9.20 9.21 9.24
9.29 9.32 9.34 9.43 9.50 9.54 9.62 9.73 9.75 9.79 9.84 9.95 9.96 10.02 10.07 10.08
10.27 10.30 10.42 10.46 10.86 10.86 10.94 10.97 10.99 11.03 11.19 11.34 11.45 11.53 11.54 11.66
11.70 11.72 11.84 12.07 12.21 12.37 12.61 12.67 13.04 13.11 13.29 13.59 13.69
```

| Group | Modes | From (THz) | To (THz) | Geometric mean (THz) | Share on Li | Share on Na | Share on P | Share on Cu | Share on In |
| --- | --- | --- | --- | --- | --- | --- | --- | --- | --- |
| 1 | 21 | 0.79 | 1.84 | 1.41 | 0.01 | 0.03 | 0.07 | 0.25 | 0.64 |
| 2 | 50 | 1.96 | 3.25 | 2.59 | 0.01 | 0.05 | 0.09 | 0.34 | 0.51 |
| 3 | 67 | 3.29 | 5.06 | 4.11 | 0.02 | 0.35 | 0.11 | 0.34 | 0.17 |
| 4 | 68 | 5.10 | 7.83 | 6.23 | 0.18 | 0.29 | 0.29 | 0.14 | 0.09 |
| 5 | 79 | 7.94 | 13.69 | 9.85 | 0.42 | 0.01 | 0.48 | 0.05 | 0.03 |

At rest, on a 3×2×2 mesh of 6 distinct wave vectors, VASP gave the lines below. Each batch of displaced runs had its own run at rest, so n and P can differ in their last digits from those shown.

```
       N       E                     dE             d eps       ncg     rms          rms(c)
DAV:   1    -0.102353291329E+04   -0.10235E+04   -0.21884E+01 10185   0.253E+01    0.150E+01
DAV:   2    -0.102317844956E+04    0.35446E+00   -0.14335E+01  9645   0.345E+01    0.110E+01
DAV:   3    -0.102266537563E+04    0.51307E+00   -0.40809E+00 10005   0.171E+01    0.483E+00
DAV:   4    -0.102267134252E+04   -0.59669E-02   -0.74352E-01 10380   0.681E+00    0.396E+00
DAV:   5    -0.102270963131E+04   -0.38289E-01   -0.37100E-01 10785   0.398E+00    0.230E+00
DAV:   6    -0.102271795842E+04   -0.83271E-02   -0.21961E-01  9840   0.509E+00    0.163E+00
DAV:   7    -0.102270879634E+04    0.91621E-02   -0.80379E-02 10185   0.309E+00    0.807E-01
DAV:   8    -0.102270727583E+04    0.15205E-02   -0.23281E-02 10440   0.160E+00    0.489E-01
DAV:   9    -0.102270713906E+04    0.13677E-03   -0.90137E-03 10470   0.789E-01    0.377E-01
DAV:  10    -0.102270692490E+04    0.21415E-03   -0.50484E-03 10860   0.449E-01    0.113E-01
DAV:  11    -0.102270697573E+04   -0.50832E-04   -0.11871E-03  9840   0.320E-01    0.976E-02
DAV:  12    -0.102270688819E+04    0.87542E-04   -0.64998E-04  9405   0.202E-01    0.598E-02
DAV:  13    -0.102270683672E+04    0.51473E-04   -0.21797E-04  7860   0.953E-02    0.508E-02
DAV:  14    -0.102270682955E+04    0.71635E-05   -0.65105E-05  6585   0.746E-02
   1 F= -.10227068E+04 E0= -.10226261E+04  d E =-.161386E+00
 E-fermi :   4.6287
```

The root mean square force is 0.014 eV/Å. The levels within 0.45 eV of the Fermi level, measured from it, are:

```
(0, 0.25, −0.25): −0.194 −0.150 −0.102 0.211 0.333
(0, 0.25, 0.25): −0.251 −0.148 −0.108 0.229 0.352
(0.333, −0.25, −0.25): −0.369 −0.072 0.076 0.174
(0.333, −0.25, 0.25): −0.361 −0.078 0.068 0.172
(0.333, 0.25, −0.25): −0.384 −0.018 0.018 0.101
(0.333, 0.25, 0.25): −0.390 −0.008 0.008 0.091
```

With Gaussians of 0.15 eV this mesh has n = 6.5148 states per eV and spin, and its pairs of different states have the weight P = 29.5970 per eV².

As an example of the elements, these are the sizes in meV of pattern 1's ΔH among the levels nearest the Fermi level at (0.333, 0.25, 0.25), which lie at −0.571, −0.390, −0.008, 0.008, 0.091 and 0.506 eV:

```
Group 1
   1.35    1.24    0.99    1.03    2.64    4.41
   1.24    0.55    0.73    2.07    2.88    0.77
   0.99    0.73    1.00    0.49    1.17    0.42
   1.03    2.07    0.49    2.40    1.46    2.85
   2.64    2.88    1.17    1.46    1.15    2.01
   4.41    0.77    0.42    2.85    2.01    2.60
Group 2
   2.90    4.10    3.40    1.44    0.73    2.60
   4.10    2.31    2.72    3.34    2.47    1.37
   3.40    2.72    0.09    1.71    2.28    3.40
   1.44    3.34    1.71    3.39    4.24    1.44
   0.73    2.47    2.28    4.24    1.60    1.44
   2.60    1.37    3.40    1.44    1.44    2.70
Group 3
   0.80    1.39    1.17    1.74    0.16    0.70
   1.39    0.10    1.04    0.57    1.70    1.23
   1.17    1.04    0.23    1.19    2.10    0.66
   1.74    0.57    1.19    4.88    1.61    2.94
   0.16    1.70    2.10    1.61    4.51    0.11
   0.70    1.23    0.66    2.94    0.11    0.85
Group 4
   5.55    1.03    3.73    4.33    0.99    0.31
   1.03    3.35    0.94    1.34    1.18    2.53
   3.73    0.94    1.58    0.89    3.62    2.46
   4.33    1.34    0.89    0.59    1.75    2.32
   0.99    1.18    3.62    1.75    4.63    0.57
   0.31    2.53    2.46    2.32    0.57    3.01
Group 5
   0.45    1.94    1.12    0.63    0.75    0.66
   1.94    6.35    1.52    3.14    1.50    2.48
   1.12    1.52    1.31    1.74    0.55    1.91
   0.63    3.14    1.74    3.24    1.63    0.82
   0.75    1.50    0.55    1.63    0.21    1.07
   0.66    2.48    1.91    0.82    1.07    3.35
```

Pattern 1. VASP's last line for each group, forward and then reversed:

```
   1 F= -.10226954E+04 E0= -.10226139E+04  d E =-.163041E+00
   1 F= -.10227033E+04 E0= -.10226234E+04  d E =-.159801E+00
   1 F= -.10226962E+04 E0= -.10226153E+04  d E =-.161724E+00
   1 F= -.10226976E+04 E0= -.10226171E+04  d E =-.160960E+00
   1 F= -.10226949E+04 E0= -.10226147E+04  d E =-.160445E+00
   1 F= -.10226915E+04 E0= -.10226104E+04  d E =-.162153E+00
   1 F= -.10226631E+04 E0= -.10225835E+04  d E =-.159128E+00
   1 F= -.10226683E+04 E0= -.10225865E+04  d E =-.163621E+00
   1 F= -.10226739E+04 E0= -.10225934E+04  d E =-.161114E+00
   1 F= -.10226740E+04 E0= -.10225930E+04  d E =-.161896E+00
```

| Group | A² (meV) | DFT's work (meV) | S (meV²/eV²) | D (meV²) | Mean square (meV²) | Its λ |
| --- | --- | --- | --- | --- | --- | --- |
| 1 | 0.4620 | 16.36 | 62.123 | 6.043 | 3.293 | 0.0184 |
| 2 | 0.3871 | 19.80 | 236.900 | 2.783 | 6.424 | 0.0567 |
| 3 | 0.4286 | 28.71 | 101.371 | 10.789 | 5.654 | 0.0458 |
| 4 | 1.2594 | 83.50 | 196.540 | 8.312 | 7.146 | 0.0206 |
| 5 | 0.8542 | 66.60 | 49.482 | 4.767 | 2.608 | 0.0107 |

Pattern 2. VASP's last line for each group, forward and then reversed:

```
   1 F= -.10226992E+04 E0= -.10226182E+04  d E =-.162114E+00
   1 F= -.10227032E+04 E0= -.10226228E+04  d E =-.160662E+00
   1 F= -.10226883E+04 E0= -.10226083E+04  d E =-.159934E+00
   1 F= -.10226804E+04 E0= -.10225990E+04  d E =-.162783E+00
   1 F= -.10226823E+04 E0= -.10226014E+04  d E =-.161863E+00
   1 F= -.10226823E+04 E0= -.10226019E+04  d E =-.160829E+00
   1 F= -.10226824E+04 E0= -.10226015E+04  d E =-.161619E+00
   1 F= -.10226806E+04 E0= -.10225999E+04  d E =-.161302E+00
   1 F= -.10226734E+04 E0= -.10225916E+04  d E =-.163653E+00
   1 F= -.10226688E+04 E0= -.10225892E+04  d E =-.159276E+00
```

| Group | A² (meV) | DFT's work (meV) | S (meV²/eV²) | D (meV²) | Mean square (meV²) | Its λ |
| --- | --- | --- | --- | --- | --- | --- |
| 1 | 0.4006 | 11.12 | 218.826 | 3.687 | 6.272 | 0.0405 |
| 2 | 0.9057 | 45.52 | 196.366 | 13.224 | 8.629 | 0.0326 |
| 3 | 0.7560 | 51.23 | 189.658 | 3.886 | 5.645 | 0.0259 |
| 4 | 0.7639 | 51.52 | 59.676 | 3.774 | 2.548 | 0.0121 |
| 5 | 0.9474 | 73.64 | 137.986 | 12.743 | 7.108 | 0.0264 |

Pattern 3. VASP's last line for each group, forward and then reversed:

```
   1 F= -.10227051E+04 E0= -.10226245E+04  d E =-.161137E+00
   1 F= -.10227032E+04 E0= -.10226224E+04  d E =-.161689E+00
   1 F= -.10226910E+04 E0= -.10226111E+04  d E =-.159917E+00
   1 F= -.10226868E+04 E0= -.10226054E+04  d E =-.162844E+00
   1 F= -.10226832E+04 E0= -.10226027E+04  d E =-.161022E+00
   1 F= -.10226810E+04 E0= -.10226001E+04  d E =-.161850E+00
   1 F= -.10226851E+04 E0= -.10226044E+04  d E =-.161490E+00
   1 F= -.10226912E+04 E0= -.10226104E+04  d E =-.161454E+00
   1 F= -.10226758E+04 E0= -.10225949E+04  d E =-.161825E+00
   1 F= -.10226760E+04 E0= -.10225955E+04  d E =-.160985E+00
```

| Group | A² (meV) | DFT's work (meV) | S (meV²/eV²) | D (meV²) | Mean square (meV²) | Its λ |
| --- | --- | --- | --- | --- | --- | --- |
| 1 | 0.2255 | 4.75 | 97.232 | 3.454 | 3.336 | 0.0383 |
| 2 | 0.6903 | 34.88 | 229.470 | 8.417 | 7.954 | 0.0394 |
| 3 | 0.7459 | 49.06 | 127.458 | 6.073 | 4.841 | 0.0225 |
| 4 | 0.5761 | 35.10 | 127.968 | 6.665 | 5.032 | 0.0317 |
| 5 | 0.8136 | 63.13 | 162.105 | 6.977 | 5.931 | 0.0256 |

Here N = 2 × 1.7303 = 3.4606 per eV, which is kept at every width. Averaged over the patterns:

| Group | r | Frequency times √r (THz) | λ at 0.05 eV | λ at 0.1 eV | λ at 0.15 eV | λ at 0.2 eV | λ at 0.3 eV |
| --- | --- | --- | --- | --- | --- | --- | --- |
| 1 | 1.337 | 1.63 | 0.0279 | 0.0305 | 0.0324 | 0.0331 | 0.0363 |
| 2 | 1.013 | 2.61 | 0.0356 | 0.0412 | 0.0429 | 0.0421 | 0.0404 |
| 3 | 0.998 | 4.11 | 0.0321 | 0.0320 | 0.0314 | 0.0297 | 0.0262 |
| 4 | 0.954 | 6.08 | 0.0148 | 0.0207 | 0.0214 | 0.0213 | 0.0204 |
| 5 | 0.984 | 9.77 | 0.0108 | 0.0175 | 0.0209 | 0.0212 | 0.0185 |
| Sum |  |  | 0.1213 | 0.1420 | 0.1491 | 0.1475 | 0.1417 |

### The small supercell, of 48 atoms

Its vectors are 4.05, 14.42 and 15.10 Å long. The potential's phonons, in THz, are:

```
1.01 1.05 1.26 1.42 1.43 1.50 1.52 1.62 1.63 1.72 1.75 1.79 1.82 1.84 2.00 2.02
2.13 2.18 2.23 2.31 2.38 2.40 2.48 2.53 2.55 2.60 2.68 2.70 2.72 2.77 2.79 2.88
2.90 2.98 3.11 3.17 3.29 3.29 3.34 3.40 3.47 3.49 3.58 3.60 3.67 3.70 3.76 3.84
3.88 3.95 3.97 4.04 4.10 4.11 4.17 4.23 4.29 4.33 4.36 4.47 4.54 4.63 4.66 4.74
4.87 4.90 4.97 5.02 5.06 5.12 5.14 5.22 5.29 5.32 5.35 5.43 5.57 5.62 5.69 5.70
5.80 5.94 5.99 6.18 6.23 6.30 6.50 6.57 6.67 6.70 6.76 6.84 6.99 7.04 7.08 7.11
7.16 7.30 7.51 7.60 7.64 7.67 7.70 7.83 7.98 8.02 8.08 8.19 8.31 8.37 8.39 8.42
8.45 8.55 8.72 8.73 8.77 9.17 9.21 9.24 9.29 9.62 9.73 9.75 9.84 9.96 10.08 10.30
10.42 10.86 10.97 11.19 11.34 11.45 11.54 11.72 12.21 12.37 12.61 13.11 13.59
```

| Group | Modes | From (THz) | To (THz) | Geometric mean (THz) | Share on Li | Share on Na | Share on P | Share on Cu | Share on In |
| --- | --- | --- | --- | --- | --- | --- | --- | --- | --- |
| 1 | 16 | 1.01 | 2.02 | 1.56 | 0.01 | 0.04 | 0.10 | 0.27 | 0.57 |
| 2 | 26 | 2.13 | 3.49 | 2.77 | 0.01 | 0.07 | 0.11 | 0.39 | 0.42 |
| 3 | 36 | 3.58 | 5.62 | 4.50 | 0.02 | 0.43 | 0.12 | 0.27 | 0.15 |
| 4 | 36 | 5.69 | 8.55 | 7.15 | 0.22 | 0.16 | 0.46 | 0.09 | 0.07 |
| 5 | 27 | 8.72 | 13.59 | 10.50 | 0.54 | 0.01 | 0.38 | 0.05 | 0.02 |

At rest, on a 6×2×2 mesh of 12 distinct wave vectors, VASP gave the lines below. Each batch of displaced runs had its own run at rest, so n and P can differ in their last digits from those shown.

```
       N       E                     dE             d eps       ncg     rms          rms(c)
DAV:   1    -0.512303035114E+03   -0.51230E+03   -0.11393E+01  9405   0.439E+01    0.134E+01
DAV:   2    -0.511866897366E+03    0.43614E+00   -0.98546E+00  9570   0.437E+01    0.866E+00
DAV:   3    -0.511478205384E+03    0.38869E+00   -0.22912E+00 10005   0.218E+01    0.325E+00
DAV:   4    -0.511517188665E+03   -0.38983E-01   -0.72823E-01 11205   0.772E+00    0.328E+00
DAV:   5    -0.511538081494E+03   -0.20893E-01   -0.21341E-01 11130   0.369E+00    0.271E+00
DAV:   6    -0.511545486307E+03   -0.74048E-02   -0.77254E-02 10290   0.345E+00    0.105E+00
DAV:   7    -0.511543945010E+03    0.15413E-02   -0.42603E-02 10215   0.299E+00    0.624E-01
DAV:   8    -0.511542785523E+03    0.11595E-02   -0.12390E-02 10170   0.131E+00    0.264E-01
DAV:   9    -0.511543126352E+03   -0.34083E-03   -0.49690E-03 10815   0.392E-01    0.301E-01
DAV:  10    -0.511543106359E+03    0.19993E-04   -0.77424E-04  9900   0.237E-01    0.255E-01
DAV:  11    -0.511542965580E+03    0.14078E-03   -0.21791E-04  8340   0.154E-01    0.146E-01
DAV:  12    -0.511542815861E+03    0.14972E-03   -0.17364E-04  7380   0.172E-01    0.757E-02
DAV:  13    -0.511542802115E+03    0.13746E-04   -0.71226E-05  8100   0.691E-02    0.588E-02
DAV:  14    -0.511542790406E+03    0.11709E-04   -0.13105E-05  5340   0.504E-02    0.504E-02
DAV:  15    -0.511542775090E+03    0.15317E-04   -0.46728E-06  4320   0.409E-02    0.379E-02
DAV:  16    -0.511542780389E+03   -0.52989E-05   -0.44731E-06  4320   0.368E-02    0.246E-02
DAV:  17    -0.511542785270E+03   -0.48810E-05   -0.43528E-06  4050   0.342E-02    0.161E-02
DAV:  18    -0.511542787106E+03   -0.18367E-05   -0.43234E-06  3960   0.336E-02
   1 F= -.51154279E+03 E0= -.51150938E+03  d E =-.668150E-01
 E-fermi :   4.5366
```

The root mean square force is 0.023 eV/Å. The levels within 0.45 eV of the Fermi level, measured from it, are:

```
(0.083, −0.25, −0.25): −0.335 −0.190 0.424
(0.083, −0.25, 0.25): −0.356 −0.136 0.422
(0.083, 0.25, −0.25): −0.351 −0.096 0.412
(0.083, 0.25, 0.25): −0.340 −0.144 0.423
(0.25, −0.25, −0.25): −0.391 −0.010
(0.25, −0.25, 0.25): −0.411 0.019
(0.25, 0.25, −0.25): −0.396 0.005
(0.25, 0.25, 0.25): −0.396 −0.022
(0.417, −0.25, −0.25): −0.009 0.381
(0.417, −0.25, 0.25): 0.006 0.375
(0.417, 0.25, −0.25): −0.051 0.358
(0.417, 0.25, 0.25): −0.049 0.373
```

With Gaussians of 0.15 eV this mesh has n = 2.4612 states per eV and spin, and its pairs of different states have the weight P = 0.6437 per eV².

As an example of the elements, these are the sizes in meV of pattern 1's ΔH among the levels nearest the Fermi level at (0.417, −0.25, 0.25), which lie at −1.049, −0.863, −0.817, 0.006, 0.375 and 0.828 eV:

```
Group 1
   2.56    1.88    3.80    2.48    4.16    3.94
   1.88    4.68    3.09    4.51    1.64    0.68
   3.80    3.09    4.57    1.02    3.43    5.79
   2.48    4.51    1.02    4.70    1.21    2.09
   4.16    1.64    3.43    1.21    3.40    4.26
   3.94    0.68    5.79    2.09    4.26    2.24
Group 2
   1.90    3.62    1.21    2.32    1.24    0.24
   3.62    2.91    4.78    2.43    2.61    0.43
   1.21    4.78    6.29    2.88    2.53    2.37
   2.32    2.43    2.88    5.90    2.55    4.34
   1.24    2.61    2.53    2.55    2.60    4.79
   0.24    0.43    2.37    4.34    4.79    3.65
Group 3
   7.25    2.38    1.57    1.95    4.62    0.42
   2.38    1.51    5.28    2.26    2.90    2.99
   1.57    5.28    1.21    0.59    2.65    1.28
   1.95    2.26    0.59    0.15    3.29    1.59
   4.62    2.90    2.65    3.29    1.64    2.42
   0.42    2.99    1.28    1.59    2.42    3.80
Group 4
   1.00    1.28    0.63    1.01    0.43    0.19
   1.28    1.05    0.25    0.22    0.34    0.31
   0.63    0.25    1.30    0.59    1.34    0.67
   1.01    0.22    0.59    1.45    1.05    2.01
   0.43    0.34    1.34    1.05    0.20    1.57
   0.19    0.31    0.67    2.01    1.57    0.65
Group 5
   3.30    1.42    1.08    0.80    3.80    1.72
   1.42    7.80    2.04    2.15    0.58    3.94
   1.08    2.04    4.31    0.77    1.00    3.52
   0.80    2.15    0.77    4.05    0.68    1.88
   3.80    0.58    1.00    0.68    0.70    1.32
   1.72    3.94    3.52    1.88    1.32    2.55
```

Pattern 1. VASP's last line for each group, forward and then reversed:

```
   1 F= -.51153643E+03 E0= -.51150376E+03  d E =-.653317E-01
   1 F= -.51154077E+03 E0= -.51150663E+03  d E =-.682696E-01
   1 F= -.51153377E+03 E0= -.51150017E+03  d E =-.672075E-01
   1 F= -.51152858E+03 E0= -.51149535E+03  d E =-.664552E-01
   1 F= -.51153024E+03 E0= -.51149679E+03  d E =-.669023E-01
   1 F= -.51153042E+03 E0= -.51149704E+03  d E =-.667505E-01
   1 F= -.51153799E+03 E0= -.51150450E+03  d E =-.669796E-01
   1 F= -.51153914E+03 E0= -.51150580E+03  d E =-.666725E-01
   1 F= -.51152840E+03 E0= -.51149513E+03  d E =-.665414E-01
   1 F= -.51152846E+03 E0= -.51149491E+03  d E =-.670960E-01
```

| Group | A² (meV) | DFT's work (meV) | S (meV²/eV²) | D (meV²) | Mean square (meV²) | Its λ |
| --- | --- | --- | --- | --- | --- | --- |
| 1 | 0.4668 | 8.17 | 4.642 | 46.736 | 42.536 | 0.1412 |
| 2 | 0.9145 | 22.97 | 5.089 | 10.439 | 10.170 | 0.0198 |
| 3 | 0.6984 | 25.10 | 6.355 | 1.467 | 2.360 | 0.0059 |
| 4 | 0.2282 | 7.32 | 0.373 | 1.057 | 1.006 | 0.0080 |
| 5 | 1.1414 | 30.37 | 4.040 | 13.153 | 12.423 | 0.0189 |

Pattern 2. VASP's last line for each group, forward and then reversed:

```
   1 F= -.51153582E+03 E0= -.51150329E+03  d E =-.650644E-01
   1 F= -.51153391E+03 E0= -.51149970E+03  d E =-.684250E-01
   1 F= -.51152865E+03 E0= -.51149475E+03  d E =-.678071E-01
   1 F= -.51153362E+03 E0= -.51150070E+03  d E =-.658488E-01
   1 F= -.51153277E+03 E0= -.51149943E+03  d E =-.666980E-01
   1 F= -.51153491E+03 E0= -.51150147E+03  d E =-.668788E-01
   1 F= -.51152903E+03 E0= -.51149531E+03  d E =-.674258E-01
   1 F= -.51153053E+03 E0= -.51149742E+03  d E =-.662242E-01
   1 F= -.51152651E+03 E0= -.51149352E+03  d E =-.659770E-01
   1 F= -.51152856E+03 E0= -.51149475E+03  d E =-.676188E-01
```

| Group | A² (meV) | DFT's work (meV) | S (meV²/eV²) | D (meV²) | Mean square (meV²) | Its λ |
| --- | --- | --- | --- | --- | --- | --- |
| 1 | 0.9411 | 17.55 | 21.524 | 81.369 | 76.276 | 0.1256 |
| 2 | 0.9079 | 22.95 | 14.627 | 29.891 | 29.130 | 0.0572 |
| 3 | 0.5119 | 18.32 | 4.100 | 1.691 | 2.188 | 0.0075 |
| 4 | 0.7114 | 25.05 | 5.334 | 10.797 | 10.530 | 0.0269 |
| 5 | 1.1990 | 32.09 | 3.889 | 13.522 | 12.727 | 0.0184 |

Pattern 3. VASP's last line for each group, forward and then reversed:

```
   1 F= -.51153979E+03 E0= -.51150588E+03  d E =-.678252E-01
   1 F= -.51153933E+03 E0= -.51150643E+03  d E =-.657976E-01
   1 F= -.51152542E+03 E0= -.51149180E+03  d E =-.672388E-01
   1 F= -.51152555E+03 E0= -.51149235E+03  d E =-.663992E-01
   1 F= -.51152806E+03 E0= -.51149493E+03  d E =-.662516E-01
   1 F= -.51153309E+03 E0= -.51149941E+03  d E =-.673693E-01
   1 F= -.51153302E+03 E0= -.51149923E+03  d E =-.675627E-01
   1 F= -.51152755E+03 E0= -.51149454E+03  d E =-.660236E-01
   1 F= -.51151954E+03 E0= -.51148614E+03  d E =-.668102E-01
   1 F= -.51152232E+03 E0= -.51148883E+03  d E =-.669846E-01
```

| Group | A² (meV) | DFT's work (meV) | S (meV²/eV²) | D (meV²) | Mean square (meV²) | Its λ |
| --- | --- | --- | --- | --- | --- | --- |
| 1 | 0.3732 | 6.51 | 7.424 | 21.265 | 20.231 | 0.0840 |
| 2 | 1.3240 | 33.55 | 14.373 | 26.040 | 25.646 | 0.0345 |
| 3 | 0.6893 | 24.28 | 5.767 | 5.678 | 6.027 | 0.0153 |
| 4 | 0.7044 | 24.99 | 4.372 | 20.945 | 19.441 | 0.0502 |
| 5 | 1.6039 | 44.04 | 9.689 | 15.402 | 15.365 | 0.0166 |

Here N = 1 × 1.7303 = 1.7303 per eV, which is kept at every width. Averaged over the patterns:

| Group | r | Frequency times √r (THz) | λ at 0.05 eV | λ at 0.1 eV | λ at 0.15 eV | λ at 0.2 eV | λ at 0.3 eV |
| --- | --- | --- | --- | --- | --- | --- | --- |
| 1 | 1.116 | 1.64 | 0.0597 | 0.1051 | 0.1170 | 0.1016 | 0.0673 |
| 2 | 0.971 | 2.73 | 0.0181 | 0.0289 | 0.0372 | 0.0420 | 0.0355 |
| 3 | 0.990 | 4.48 | 0.0040 | 0.0060 | 0.0095 | 0.0150 | 0.0182 |
| 4 | 0.952 | 6.97 | 0.0114 | 0.0227 | 0.0284 | 0.0293 | 0.0237 |
| 5 | 0.998 | 10.49 | 0.0027 | 0.0063 | 0.0180 | 0.0282 | 0.0253 |
| Sum |  |  | 0.0959 | 0.1690 | 0.2100 | 0.2159 | 0.1701 |

### The coupling and the temperature

| Gaussians' width (eV) | States per eV and atom at the Fermi level | λ in 96 atoms, at a fixed density of states | λ in 48 atoms, at a fixed density of states |
| --- | --- | --- | --- |
| 0.05, too narrow for the density's mesh | 0.0283 | 0.121 | 0.096 |
| 0.1 | 0.0491 | 0.142 | 0.169 |
| 0.15 | 0.0721 | 0.149 | 0.210 |
| 0.2 | 0.0875 | 0.147 | 0.216 |
| 0.3 | 0.1028 | 0.142 | 0.170 |

The main supercell's patterns give 0.152, 0.137 and 0.157 at 0.15 eV, and their mean is λ = 0.149. Each group's standard deviation over the patterns, as a share of its mean and pooled over the supercells, is 0.32, 0.41, 0.47, 0.62 and 0.30. Times its part of λ and over √3, these give 0.0060, 0.0102, 0.0085, 0.0077 and 0.0036, which in quadrature are the sampling error. The other errors are the difference from the smaller supercell, the average's largest change over the widths at which its mesh keeps half its density of states, and the density of states' largest change with the width:

| Sampling | Difference from the smaller cell, its sampling included | Gaussians' width in the average | In the density of states | In quadrature |
| --- | --- | --- | --- | --- |
| 0.017 | 0.061 | 0.028 | 0.063 | 0.094 |

At 47.99 K for each THz the groups' frequencies are 78, 125, 197, 292 and 469 K. Weighted by their parts of λ, their logarithmic mean is ω_log = 169 K and their root mean square is ω₂ = 239 K.

Allen and Dynes's formula is Tc = f₁ f₂ (ω_log/1.2) exp[−1.04 (1 + λ)/(λ − μ* (1 + 0.62 λ))], with f₁ = [1 + (λ/(2.46 (1 + 3.8 μ*)))^(3/2)]^(1/3) and f₂ = 1 + (ω₂/ω_log − 1) λ²/(λ² + (1.82 (1 + 6.3 μ*) ω₂/ω_log)²). It is zero where the denominator isn't positive. For μ* = 0.1 the denominator is 0.040, f₁ = 1.003 and f₂ = 1.001. In K, at λ and at the two ends of its bar:

| Coulomb repulsion μ*, a setting | At λ = 0.15 | At λ = 0.06 | At λ = 0.24 |
| --- | --- | --- | --- |
| 0 | 0.05 | under 0.01 | 0.70 |
| 0.1 | under 0.01 | under 0.01 | under 0.01 |
| 0.13 | under 0.01 | under 0.01 | under 0.01 |
| 0.16 | under 0.01 | under 0.01 | under 0.01 |

The electrons' heat capacity is γT, with γ = (π²k²/3) × 0.0721 per eV and atom × (1 + λ) = 0.195 mJ/K² for a mole of atoms.

The density's relative error, 0.426, moves both factors, and λ's other errors come to 0.069, so γ's bar is 0.170 × √(0.069² + [0.426 × (1 + 2λ)]²) = 0.095 mJ/K². The smaller supercell has ω_log = 129 K.

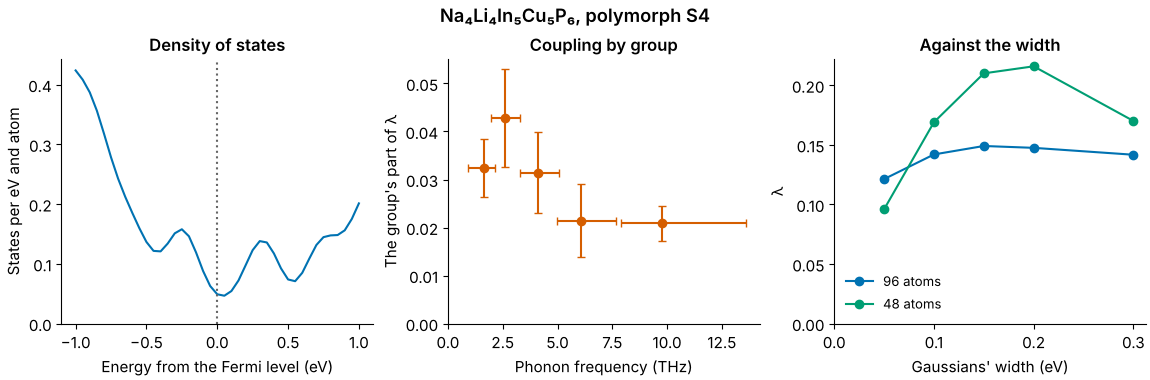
The density of states of both spins, with Gaussians of 0.1 eV (left). Each group of phonons' part of the coupling λ in the main supercell, with its range of frequencies and its sampling error (middle). The whole of λ against the width of the Gaussians that stand for the Fermi surface, at a fixed density of states (right). The mesh's levels straddle the Fermi level, which lowers the curve on the left there.

### Limits

The main supercell holds 2 of the phonons' wave vectors, and the smaller one Γ alone. In the smaller one, pairs of different states have 11% of the weight, against 70% in the main one, and the states' own shifts stand in for the rest.

With Gaussians of 0.05 eV the density of states is 2.5 times less than with 0.15. The carriers' calculation, which interpolates the bands, has no such dip, so the mesh's levels merely straddle the Fermi level, and that density is left out of the bars.

The Coulomb repulsion μ* wasn't calculated, so the temperature is given for several settings, and always with the same mean phonon.

Every mode takes its group's mean correction to the stiffness, though the coupling itself softens the modes that couple most. Using the mean therefore tends to underestimate λ, which no bar covers.

The theory is isotropic and harmonic. Spin polarisation, spin fluctuations and spin–orbit coupling are left out, and no bar covers those or the functional's error.

### Wall time and hardware

Phonons by finite displacements in PET-MAD, supercells of 96 and 48 atoms: 180 s of wall time on 16 virtual x86-64 CPUs (AMD EPYC), loading included
VASP, r²SCAN+rVV10, 48 atoms on 96 wave vectors: 6174 s of wall time on 60 virtual x86-64 CPUs
VASP, r²SCAN+rVV10, displaced supercell of 96 atoms on 6 wave vectors: a median of 1495 s of wall time each over 30 runs, on 60 virtual x86-64 CPUs
VASP, r²SCAN+rVV10, displaced supercell of 48 atoms on 12 wave vectors: a median of 496 s of wall time each over 30 runs, on 60 virtual x86-64 CPUs
